# Infrared spectrum and reflectivity: Cs5K5Rb6Tl5Au6Cl18F9, polymorph F1

The nominal charges in Cs5K5Rb6Tl5Au6Cl18F9 are Cs +1, K +1, Rb +1, Tl +1, Au +1, Cl -1 and F -1.

Polymorph F1 of Cs5K5Rb6Tl5Au6Cl18F9 has several orderings, and each that is calculated stands for those nearest to it. At 300 K, ordering F1-176 (P1) stands for 93% of the polymorph. Orderings that stand for the other 7% weren't taken further.

## The lines

A vibration absorbs infrared light if it moves charge. Its dipole p is the sum over the atoms of the Born charge times the mass-weighted eigenvector over the root of the mass. The modes are from r²SCAN+rVV10 and the Born charges from r²SCAN, both in our DFT code. A line's strength, averaged over directions, is 974.88 |p|² in km/mol of cells, with p in e/√amu. For the strongest, at 243 cm⁻¹ (A), that is 974.88 × 0.54011 = 526.5 km/mol, and the cell holds one formula unit.

| cm⁻¹ | µm | Symmetry | Strength (km/mol per formula unit) | Share of all (%) | Share along x, y, z (%) | Kinetic energy and motion |
| --- | --- | --- | --- | --- | --- | --- |
| 15.2 | 655.8 | A | 5.45 | 0.1 | 12 76 12 | Tl 39%, Au 31% |
| 16.2 | 616.3 | A | 2.87 | 0.0 | 73 1 26 | Au 48%, Cl 22% |
| 19.0 | 525.4 | A | 7.33 | 0.1 | 55 7 38 | Au 49%, Cl 21% |
| 20.3 | 493.7 | A | 4.53 | 0.1 | 7 87 6 | Au 49%, Cl 21%, Tl 17% |
| 20.4 | 489.8 | A | 1.87 | 0.0 | 45 55 0 | Tl 42%, Au 27% |
| 23.1 | 432.0 | A | 3.46 | 0.1 | 78 22 0 | Au 34%, Tl 25%, Cs 16% |
| 25.1 | 398.9 | A | 1.35 | 0.0 | 1 62 37 | Tl 33%, Au 28%, Cs 17% |
| 25.5 | 392.0 | A | 1.73 | 0.0 | 37 46 17 | Tl 37%, Au 19%, Cs 19% |
| 27.4 | 365.3 | A | 1.95 | 0.0 | 99 1 0 | Tl 41%, Au 21%, Cs 18% |
| 27.6 | 362.9 | A | 2.26 | 0.0 | 71 29 0 | Tl 24%, Au 24%, Cs 21% |
| 29.1 | 343.6 | A | 3.36 | 0.1 | 27 0 72 | Tl 34%, Au 30% |
| 29.4 | 340.4 | A | 0.552 | 0.0 | 18 42 40 | Au 37%, Tl 24%, Cl 16% |
| 30.0 | 333.4 | A | 2.04 | 0.0 | 57 38 5 | Au 32%, Tl 30%, Cs 17% |
| 30.2 | 331.4 | A | 13.2 | 0.2 | 95 4 1 | Au 34%, Cs 29%, Cl 15% |
| 31.8 | 314.4 | A | 1.33 | 0.0 | 17 69 15 | Tl 47%, Au 21% |
| 32.4 | 308.5 | A | 5.77 | 0.1 | 79 20 1 | Au 41%, Tl 25% |
| 32.7 | 305.4 | A | 6.56 | 0.1 | 74 17 8 | Tl 44%, Au 25% |
| 33.6 | 297.2 | A | 3.31 | 0.1 | 12 0 88 | Au 40%, Tl 17% |
| 34.9 | 286.3 | A | 3.11 | 0.1 | 0 17 83 | Au 25%, Cs 22%, Rb 20% |
| 35.1 | 284.7 | A | 0.761 | 0.0 | 42 43 15 | Cs 26%, Tl 25%, Au 20% |
| 35.9 | 278.8 | A | 1.94 | 0.0 | 71 1 28 | Tl 38%, Au 27%, Cs 16% |
| 37.2 | 268.9 | A | 0.787 | 0.0 | 0 96 4 | Au 34%, Tl 26% |
| 37.9 | 263.6 | A | 6.41 | 0.1 | 4 32 64 | Au 40%, Tl 25%, Cs 17% |
| 39.1 | 255.5 | A | 0.958 | 0.0 | 79 4 17 | Au 37%, Tl 25% |
| 39.8 | 251.0 | A | 5.48 | 0.1 | 60 38 3 | Tl 30%, Au 30%, Cs 18% |
| 40.8 | 245.2 | A | 2.09 | 0.0 | 21 49 31 | Cs 27%, Tl 20%, Rb 18% |
| 41.6 | 240.6 | A | 3.55 | 0.1 | 1 99 0 | Au 31%, Tl 26%, Cs 23% |
| 41.8 | 239.0 | A | 0.483 | 0.0 | 14 7 79 | Au 28%, Tl 21%, Cs 21% |
| 43.3 | 231.2 | A | 7.24 | 0.1 | 47 2 50 | Tl 27%, Au 19%, Rb 16% |
| 43.6 | 229.4 | A | 0.203 | 0.0 | 3 3 94 | Tl 37%, Cs 22%, Au 16% |
| 45.0 | 222.2 | A | 2.68 | 0.0 | 16 52 32 | Au 37%, Rb 23%, Cl 16% |
| 45.7 | 218.8 | A | 0.441 | 0.0 | 0 35 65 | Cs 32%, Au 19%, Tl 17% |
| 46.4 | 215.7 | A | 1.59 | 0.0 | 11 18 71 | Au 31%, Cs 28%, Tl 15% |
| 47.6 | 209.9 | A | 1.28 | 0.0 | 84 5 11 | Tl 25%, Cs 22%, Rb 16% |
| 48.8 | 205.1 | A | 8.25 | 0.1 | 48 40 12 | Rb 23%, Tl 22%, Cs 19% |
| 49.2 | 203.1 | A | 7.90 | 0.1 | 87 13 0 | Tl 28%, Cs 21%, Rb 19% |
| 50.5 | 197.9 | A | 6.70 | 0.1 | 86 1 13 | Cs 33%, Rb 23% |
| 51.0 | 196.1 | A | 4.98 | 0.1 | 33 55 12 | Au 30%, Rb 25%, Tl 19% |
| 51.8 | 193.2 | A | 1.61 | 0.0 | 11 0 88 | Rb 32%, Au 23%, Cs 15% |
| 53.0 | 188.8 | A | 5.24 | 0.1 | 15 65 20 | Rb 27%, Cs 21%, Tl 20% |
| 53.1 | 188.2 | A | 5.63 | 0.1 | 7 2 91 | Au 28%, Rb 25%, Cs 22% |
| 55.0 | 181.9 | A | 7.28 | 0.1 | 14 9 78 | Rb 38%, Cl 18%, Cs 18% |
| 55.8 | 179.4 | A | 3.36 | 0.1 | 22 0 77 | Tl 26%, Rb 24%, Au 15% |
| 57.0 | 175.4 | A | 9.29 | 0.2 | 14 63 23 | Rb 31%, Tl 22%, Au 16% |
| 57.6 | 173.6 | A | 1.17 | 0.0 | 10 60 31 | Rb 34%, Cs 31% |
| 58.3 | 171.4 | A | 2.55 | 0.0 | 46 21 33 | Rb 33%, Cs 22%, Au 16% |
| 59.1 | 169.2 | A | 9.17 | 0.2 | 39 52 9 | Rb 23%, Cs 21%, Tl 20% |
| 60.1 | 166.5 | A | 5.56 | 0.1 | 68 29 3 | Cs 30%, Rb 25% |
| 60.4 | 165.5 | A | 2.45 | 0.0 | 8 1 91 | Rb 22%, Tl 19%, Cl 19% |
| 63.6 | 157.2 | A | 8.87 | 0.1 | 11 51 38 | Cs 25%, Au 20%, Rb 20% |
| 64.9 | 154.0 | A | 6.85 | 0.1 | 56 15 30 | Cs 43%, Rb 20% |
| 65.3 | 153.2 | A | 2.20 | 0.0 | 94 6 0 | Rb 27%, Cs 24%, Au 19% |
| 66.3 | 150.8 | A | 2.72 | 0.0 | 65 10 25 | Rb 40%, Cl 17%, Cs 16% |
| 67.8 | 147.5 | A | 2.94 | 0.0 | 10 58 32 | Cs 36%, Rb 20% |
| 68.4 | 146.2 | A | 5.17 | 0.1 | 21 10 69 | Cl 26%, Cs 20%, Rb 20% |
| 70.2 | 142.4 | A | 9.38 | 0.2 | 28 61 11 | Rb 43%, Cs 19% |
| 71.1 | 140.6 | A | 4.04 | 0.1 | 19 81 0 | Cl 30%, Cs 22%, Rb 18% |
| 72.6 | 137.7 | A | 14.5 | 0.2 | 52 36 12 | Rb 41%, Cl 16% |
| 73.5 | 136.0 | A | 19.0 | 0.3 | 96 3 2 | Rb 35%, Cs 25%, Cl 17% |
| 74.5 | 134.3 | A | 9.42 | 0.2 | 2 77 22 | Cl 42%, K 20%, Rb 17% |
| 75.5 | 132.5 | A | 3.05 | 0.1 | 53 0 47 | Cl 48%, Rb 26% |
| 77.2 | 129.5 | A | 7.05 | 0.1 | 77 17 6 | Cl 28%, Cs 20%, Rb 17% |
| 78.5 | 127.5 | A | 12.7 | 0.2 | 36 54 10 | Cl 39% |
| 80.1 | 124.8 | A | 11.3 | 0.2 | 27 0 73 | Cl 36%, Rb 23%, K 20% |
| 80.9 | 123.7 | A | 31.5 | 0.5 | 66 34 0 | Cl 38%, Rb 24%, Cs 16% |
| 82.7 | 121.0 | A | 41.4 | 0.7 | 64 21 15 | Cl 34%, Cs 24% |
| 83.7 | 119.5 | A | 43.3 | 0.7 | 90 8 3 | Cl 40% |
| 85.2 | 117.4 | A | 42.5 | 0.7 | 52 15 33 | Cl 45%, Rb 16% |
| 85.4 | 117.0 | A | 28.2 | 0.5 | 77 21 2 | Cl 48%, Cs 17% |
| 87.3 | 114.6 | A | 21.1 | 0.3 | 0 94 6 | Cl 40%, Rb 30%, K 16% |
| 89.3 | 112.0 | A | 20.7 | 0.3 | 13 0 86 | Cl 45% |
| 90.3 | 110.7 | A | 17.2 | 0.3 | 6 51 43 | Cl 61% |
| 91.4 | 109.4 | A | 34.2 | 0.6 | 100 0 0 | Cl 46%, Rb 24% |
| 93.1 | 107.4 | A | 14.7 | 0.2 | 12 82 6 | Cl 39%, Rb 20%, K 19% |
| 94.1 | 106.3 | A | 8.93 | 0.1 | 71 0 29 | Cl 45%, Rb 25%, K 15% |
| 94.5 | 105.8 | A | 19.2 | 0.3 | 87 9 4 | Cl 31%, Rb 21%, K 20% |
| 97.5 | 102.6 | A | 9.20 | 0.2 | 92 8 1 | Cl 51%, Rb 20% |
| 98.6 | 101.4 | A | 7.05 | 0.1 | 54 46 0 | Cl 52%, Rb 19%, K 18% |
| 99.5 | 100.5 | A | 24.9 | 0.4 | 12 77 11 | Cl 69% |
| 101.6 | 98.4 | A | 19.3 | 0.3 | 27 38 34 | Cl 59%, Rb 21% |
| 103.3 | 96.8 | A | 4.30 | 0.1 | 67 26 7 | Cl 58%, Rb 17% |
| 104.5 | 95.7 | A | 25.0 | 0.4 | 3 4 94 | Cl 44%, K 27% |
| 106.5 | 93.9 | A | 15.6 | 0.3 | 82 9 9 | Cl 53%, K 19% |
| 108.8 | 91.9 | A | 33.5 | 0.6 | 45 53 2 | Cl 74% |
| 109.5 | 91.3 | A | 83.6 | 1.4 | 5 34 61 | Cl 47%, K 30% |
| 110.5 | 90.5 | A | 18.5 | 0.3 | 79 18 4 | Cl 52%, K 16% |
| 112.7 | 88.7 | A | 14.4 | 0.2 | 12 38 50 | Cl 72% |
| 113.7 | 88.0 | A | 2.73 | 0.0 | 34 24 42 | Cl 40%, K 28%, F 18% |
| 116.0 | 86.2 | A | 10.6 | 0.2 | 3 46 50 | Cl 41%, K 19%, F 17% |
| 116.9 | 85.6 | A | 24.0 | 0.4 | 0 82 18 | Cl 43%, K 22% |
| 117.3 | 85.3 | A | 99.7 | 1.6 | 0 64 36 | Cl 62%, Rb 17% |
| 118.9 | 84.1 | A | 2.00 | 0.0 | 79 9 11 | Cl 58% |
| 121.1 | 82.5 | A | 51.9 | 0.9 | 93 4 3 | Cl 57% |
| 121.7 | 82.2 | A | 65.4 | 1.1 | 54 45 1 | Cl 63% |
| 123.0 | 81.3 | A | 1.60 | 0.0 | 15 82 3 | Cl 43%, F 28%, K 19% |
| 123.7 | 80.8 | A | 40.6 | 0.7 | 0 0 100 | Cl 61% |
| 126.5 | 79.1 | A | 29.3 | 0.5 | 100 0 0 | Cl 48%, F 25% |
| 126.8 | 78.9 | A | 28.3 | 0.5 | 60 36 4 | Cl 44%, F 27% |
| 127.6 | 78.4 | A | 69.0 | 1.1 | 82 0 17 | Cl 77% |
| 129.7 | 77.1 | A | 26.3 | 0.4 | 3 95 1 | Cl 63%, F 17% |
| 131.7 | 75.9 | A | 20.9 | 0.3 | 4 24 71 | Cl 64%, F 18% |
| 132.8 | 75.3 | A | 35.2 | 0.6 | 6 0 93 | Cl 48%, K 27%, F 16% |
| 135.3 | 73.9 | A | 21.8 | 0.4 | 21 38 41 | Cl 59%, F 20% |
| 136.5 | 73.3 | A | 52.2 | 0.9 | 0 4 96 | Cl 62%, F 17% |
| 138.3 | 72.3 | A | 82.4 | 1.4 | 39 56 5 | Cl 68% |
| 140.0 | 71.4 | A | 11.2 | 0.2 | 0 19 81 | Cl 62%, F 19% |
| 140.7 | 71.1 | A | 12.5 | 0.2 | 93 0 7 | Cl 55%, K 25% |
| 141.6 | 70.6 | A | 0.595 | 0.0 | 7 29 63 | Cl 60%, F 20% |
| 142.9 | 70.0 | A | 69.0 | 1.1 | 53 19 28 | Cl 57%, K 18%, F 16% |
| 143.5 | 69.7 | A | 39.5 | 0.7 | 21 5 74 | Cl 66%, F 17% |
| 144.3 | 69.3 | A | 18.7 | 0.3 | 24 32 44 | Cl 71% |
| 146.4 | 68.3 | A | 5.32 | 0.1 | 30 1 70 | Cl 51%, K 29% |
| 148.4 | 67.4 | A | 108 | 1.8 | 46 54 0 | Cl 65%, F 20% |
| 149.8 | 66.8 | A | 111 | 1.8 | 73 1 25 | Cl 51%, F 21%, K 16% |
| 151.2 | 66.1 | A | 16.4 | 0.3 | 18 28 54 | Cl 52%, F 25% |
| 151.3 | 66.1 | A | 27.1 | 0.4 | 35 0 65 | Cl 55%, K 20%, F 17% |
| 153.7 | 65.1 | A | 53.9 | 0.9 | 5 88 7 | Cl 62%, K 19% |
| 154.9 | 64.6 | A | 38.8 | 0.6 | 33 0 66 | Cl 74% |
| 156.9 | 63.7 | A | 51.4 | 0.8 | 4 0 95 | Cl 59%, K 20% |
| 157.6 | 63.5 | A | 24.4 | 0.4 | 95 1 4 | Cl 51%, F 24%, K 17% |
| 159.3 | 62.8 | A | 17.7 | 0.3 | 2 92 6 | F 54%, Cl 25% |
| 161.4 | 62.0 | A | 39.7 | 0.7 | 70 30 0 | Cl 58%, F 21% |
| 163.4 | 61.2 | A | 7.08 | 0.1 | 56 5 38 | F 40%, K 28%, Cl 27% |
| 165.3 | 60.5 | A | 118 | 1.9 | 22 78 0 | K 38%, Cl 37% |
| 168.9 | 59.2 | A | 125 | 2.1 | 89 6 4 | K 40%, F 38%, Cl 19% |
| 172.3 | 58.0 | A | 115 | 1.9 | 10 86 4 | F 55%, Cl 20%, K 19% |
| 175.3 | 57.0 | A | 9.74 | 0.2 | 86 3 12 | F 52%, K 24%, Cl 18% |
| 176.6 | 56.6 | A | 52.6 | 0.9 | 8 31 62 | F 67%, K 21% |
| 186.1 | 53.7 | A | 37.9 | 0.6 | 8 37 55 | F 59%, K 19%, Cl 18% |
| 189.2 | 52.8 | A | 175 | 2.9 | 23 61 16 | K 38%, Cl 35%, F 24% |
| 189.5 | 52.8 | A | 274 | 4.5 | 10 23 67 | F 55%, K 36% |
| 193.7 | 51.6 | A | 56.3 | 0.9 | 90 3 7 | F 68%, K 20% |
| 202.7 | 49.3 | A | 24.4 | 0.4 | 46 36 18 | F 80% |
| 205.8 | 48.6 | A | 64.1 | 1.1 | 10 90 0 | F 70%, K 22% |
| 208.3 | 48.0 | A | 34.8 | 0.6 | 2 1 97 | F 74%, K 18% |
| 221.8 | 45.1 | A | 99.3 | 1.6 | 16 82 2 | F 85% |
| 223.0 | 44.8 | A | 81.6 | 1.3 | 3 97 0 | F 88% |
| 228.8 | 43.7 | A | 185 | 3.1 | 49 2 49 | F 75%, K 21% |
| 234.0 | 42.7 | A | 230 | 3.8 | 0 20 80 | F 91%; stretches Tl–F |
| 242.8 | 41.2 | A | 527 | 8.7 | 9 2 89 | F 91%; stretches Tl–F |
| 249.2 | 40.1 | A | 222 | 3.7 | 37 34 29 | F 82% |
| 267.6 | 37.4 | A | 111 | 1.8 | 5 94 1 | F 90%; stretches Tl–F |
| 270.6 | 37.0 | A | 135 | 2.2 | 16 67 17 | F 86% |
| 274.8 | 36.4 | A | 141 | 2.3 | 39 45 16 | F 83% |
| 297.5 | 33.6 | A | 264 | 4.4 | 69 30 1 | F 79%; stretches Tl–F |
| 303.1 | 33.0 | A | 48.4 | 0.8 | 19 62 19 | F 65%, Cl 30% |
| 304.0 | 32.9 | A | 20.3 | 0.3 | 84 9 8 | Cl 89%; stretches Au–Cl |
| 305.6 | 32.7 | A | 16.5 | 0.3 | 57 42 2 | Cl 97%; stretches Au–Cl |
| 310.2 | 32.2 | A | 15.4 | 0.3 | 17 6 77 | Cl 80%, F 19%; stretches Au–Cl |
| 313.6 | 31.9 | A | 1.79 | 0.0 | 92 8 0 | Cl 98%; stretches Au–Cl |
| 315.9 | 31.7 | A | 7.02 | 0.1 | 49 10 41 | Cl 88%; stretches Au–Cl |
| 324.8 | 30.8 | A | 108 | 1.8 | 37 48 15 | Cl 76%, Au 23%; stretches Au–Cl |
| 326.9 | 30.6 | A | 49.6 | 0.8 | 13 0 86 | Cl 75%, Au 24%; stretches Au–Cl |
| 329.7 | 30.3 | A | 11.4 | 0.2 | 46 32 22 | Cl 96%; stretches Au–Cl |
| 330.5 | 30.3 | A | 62.3 | 1.0 | 8 4 89 | Cl 76%, Au 24%; stretches Au–Cl |
| 335.8 | 29.8 | A | 46.8 | 0.8 | 1 98 1 | Cl 74%, Au 24%; stretches Au–Cl |
| 336.3 | 29.7 | A | 82.4 | 1.4 | 65 22 13 | Cl 76%, Au 24%; stretches Au–Cl |
| 349.2 | 28.6 | A | 73.9 | 1.2 | 23 1 76 | Cl 76%, Au 24%; stretches Au–Cl |
| 351.2 | 28.5 | A | 217 | 3.6 | 1 49 49 | F 90%; stretches Tl–F |

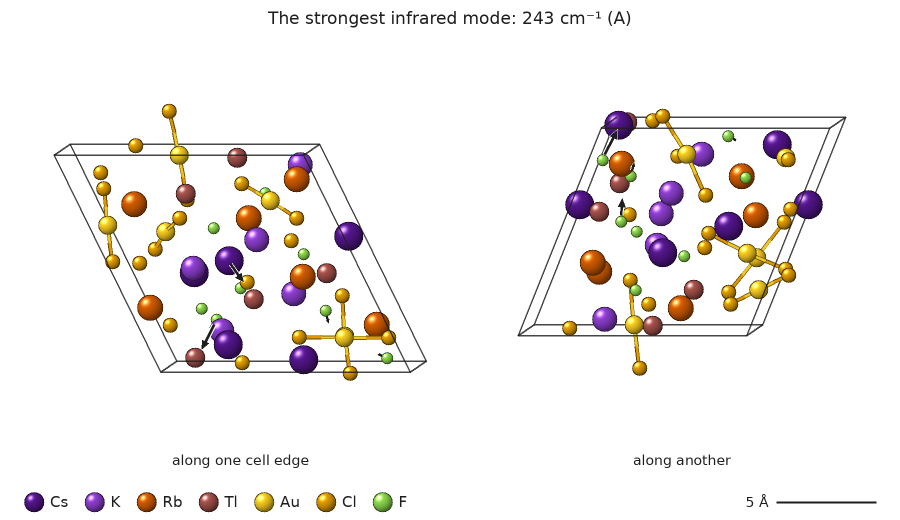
The strongest infrared mode of ordering F1-176 (P1), at 243 cm⁻¹ (A). Its kinetic energy and motion: F 91%; stretches Tl–F. The arrows give the atoms' displacements, much enlarged and seen along two edges of the cell. Those under 15% of the largest are left out.

## The spectrum

A line's oscillator tensor is S(αβ) = 4π(e²/4πε₀) p(α) p(β)/V, with e²/4πε₀ = 14.400 eV Å and V = 1548.40 Å³, times 521.47² to put it in cm⁻². With ε∞, from the permittivity's run, in the last row:

| cm⁻¹ | S xx | yy | zz | yz | xz | xy |
| --- | --- | --- | --- | --- | --- | --- |
| 15.2 | 21 | 136 | 21 | -54 | -21 | 53 |
| 16.2 | 69 | 0 | 25 | -3 | -41 | 6 |
| 19.0 | 131 | 18 | 90 | 40 | 109 | 48 |
| 20.3 | 10 | 129 | 9 | -34 | -9 | 35 |
| 20.4 | 27 | 34 | 0 | 0 | 0 | 30 |
| 23.1 | 88 | 24 | 0 | 2 | -4 | -46 |
| 25.1 | 0 | 27 | 16 | -21 | -2 | 3 |
| 25.5 | 21 | 26 | 10 | 16 | -14 | -23 |
| 27.4 | 63 | 1 | 0 | 0 | 0 | -6 |
| 27.6 | 52 | 22 | 0 | -2 | 2 | -33 |
| 29.1 | 30 | 0 | 79 | 6 | 49 | 4 |
| 29.4 | 3 | 8 | 7 | -7 | -5 | 5 |
| 30.0 | 38 | 25 | 3 | -9 | -11 | 31 |
| 30.2 | 408 | 18 | 3 | -7 | 34 | -85 |
| 31.8 | 7 | 30 | 6 | -14 | -7 | 15 |
| 32.4 | 149 | 37 | 2 | -9 | -18 | 74 |
| 32.7 | 159 | 37 | 18 | -26 | -54 | 77 |
| 33.6 | 13 | 0 | 95 | -1 | 35 | 0 |
| 34.9 | 0 | 17 | 84 | -38 | 2 | -1 |
| 35.1 | 10 | 11 | 4 | -6 | -6 | 11 |
| 35.9 | 45 | 1 | 18 | 3 | -28 | -5 |
| 37.2 | 0 | 25 | 1 | -5 | 0 | 0 |
| 37.9 | 8 | 68 | 133 | 95 | 33 | 23 |
| 39.1 | 25 | 1 | 5 | -3 | -11 | 5 |
| 39.8 | 107 | 67 | 5 | -18 | 22 | -85 |
| 40.8 | 14 | 33 | 21 | 26 | -17 | -22 |
| 41.6 | 1 | 115 | 0 | -6 | -1 | 11 |
| 41.8 | 2 | 1 | 12 | 4 | -5 | -2 |
| 43.3 | 111 | 6 | 119 | -26 | 115 | -25 |
| 43.6 | 0 | 0 | 6 | 1 | -1 | 0 |
| 45.0 | 14 | 46 | 28 | 36 | -20 | -25 |
| 45.7 | 0 | 5 | 9 | -7 | 0 | 0 |
| 46.4 | 6 | 9 | 37 | 19 | -14 | -7 |
| 47.6 | 35 | 2 | 5 | 3 | 13 | 9 |
| 48.8 | 129 | 109 | 31 | 58 | 63 | 118 |
| 49.2 | 223 | 33 | 1 | -7 | 17 | -86 |
| 50.5 | 187 | 2 | 29 | -8 | 74 | -21 |
| 51.0 | 54 | 90 | 19 | 41 | -32 | -70 |
| 51.8 | 6 | 0 | 46 | -3 | 17 | -1 |
| 53.0 | 26 | 110 | 34 | -61 | -30 | 54 |
| 53.1 | 14 | 3 | 167 | 23 | 48 | 7 |
| 55.0 | 32 | 21 | 184 | -62 | 77 | -26 |
| 55.8 | 24 | 1 | 85 | 7 | -45 | -4 |
| 57.0 | 43 | 190 | 70 | 115 | 55 | 91 |
| 57.6 | 4 | 23 | 12 | -16 | -7 | 9 |
| 58.3 | 38 | 17 | 28 | 22 | -32 | -26 |
| 59.1 | 116 | 156 | 27 | -65 | -56 | 135 |
| 60.1 | 122 | 53 | 5 | -17 | -26 | 81 |
| 60.4 | 6 | 1 | 73 | -8 | 21 | -2 |
| 63.6 | 31 | 148 | 110 | 127 | 59 | 68 |
| 64.9 | 124 | 32 | 66 | -46 | 91 | -64 |
| 65.3 | 67 | 5 | 0 | 0 | 2 | -17 |
| 66.3 | 58 | 9 | 22 | -14 | 36 | -23 |
| 67.8 | 10 | 55 | 31 | -41 | 17 | -23 |
| 68.4 | 36 | 16 | 116 | 44 | -65 | -24 |
| 70.2 | 86 | 187 | 32 | 78 | 53 | 127 |
| 71.1 | 25 | 107 | 0 | 2 | -1 | -52 |
| 72.6 | 243 | 170 | 59 | -100 | 119 | -203 |
| 73.5 | 591 | 17 | 10 | -13 | 77 | -102 |
| 74.5 | 5 | 235 | 66 | -125 | -18 | 35 |
| 75.5 | 53 | 0 | 46 | -1 | 50 | -1 |
| 77.2 | 177 | 40 | 13 | 23 | 48 | 84 |
| 78.5 | 148 | 225 | 43 | 99 | 80 | 182 |
| 80.1 | 99 | 0 | 268 | 11 | 163 | 7 |
| 80.9 | 675 | 350 | 0 | -6 | 9 | -486 |
| 82.7 | 863 | 287 | 200 | 240 | 416 | 497 |
| 83.7 | 1269 | 108 | 35 | 62 | 212 | 370 |
| 85.2 | 720 | 204 | 462 | -307 | 577 | -383 |
| 85.4 | 707 | 194 | 18 | 59 | 113 | 370 |
| 87.3 | 0 | 644 | 43 | -167 | 2 | -7 |
| 89.3 | 90 | 2 | 582 | 31 | -229 | -12 |
| 90.3 | 33 | 284 | 244 | -263 | 90 | -97 |
| 91.4 | 1113 | 1 | 1 | 1 | 30 | 33 |
| 93.1 | 57 | 392 | 31 | -110 | -42 | 149 |
| 94.1 | 207 | 0 | 83 | 5 | -131 | -8 |
| 94.5 | 545 | 56 | 24 | -37 | -115 | 175 |
| 97.5 | 275 | 23 | 2 | -7 | 23 | -80 |
| 98.6 | 124 | 106 | 0 | 5 | -6 | -114 |
| 99.5 | 97 | 622 | 93 | -241 | -95 | 245 |
| 101.6 | 173 | 242 | 215 | -228 | 193 | -204 |
| 103.3 | 94 | 37 | 10 | 19 | -31 | -58 |
| 104.5 | 21 | 31 | 764 | 155 | 126 | 26 |
| 106.5 | 417 | 47 | 45 | -46 | 137 | -140 |
| 108.8 | 495 | 579 | 18 | -104 | 96 | -535 |
| 109.5 | 126 | 931 | 1669 | 1246 | -459 | -343 |
| 110.5 | 474 | 106 | 23 | 50 | -105 | -224 |
| 112.7 | 56 | 180 | 233 | 205 | 114 | 100 |
| 113.7 | 30 | 21 | 37 | -28 | 34 | -25 |
| 116.0 | 12 | 161 | 174 | -167 | -46 | 44 |
| 116.9 | 0 | 642 | 141 | -301 | -6 | 14 |
| 117.3 | 12 | 2066 | 1173 | 1556 | -117 | -155 |
| 118.9 | 52 | 6 | 7 | -7 | -19 | 18 |
| 121.1 | 1575 | 65 | 51 | 58 | 284 | 320 |
| 121.7 | 1153 | 959 | 21 | 141 | -154 | -1052 |
| 123.0 | 8 | 43 | 2 | -8 | 4 | -18 |
| 123.7 | 2 | 0 | 1322 | -2 | -50 | 0 |
| 126.5 | 950 | 0 | 4 | 0 | 62 | 5 |
| 126.8 | 555 | 331 | 37 | 111 | -144 | -428 |
| 127.6 | 1852 | 7 | 389 | 54 | 849 | 117 |
| 129.7 | 28 | 820 | 11 | 97 | -18 | -151 |
| 131.7 | 30 | 166 | 485 | -284 | -120 | 71 |
| 132.8 | 73 | 4 | 1070 | -65 | -280 | 17 |
| 135.3 | 149 | 270 | 292 | -281 | 209 | -201 |
| 136.5 | 6 | 64 | 1631 | -322 | 102 | -20 |
| 138.3 | 1050 | 1499 | 137 | 452 | 379 | 1255 |
| 140.0 | 0 | 70 | 295 | -144 | 3 | -1 |
| 140.7 | 378 | 0 | 30 | -2 | 106 | -8 |
| 141.6 | 1 | 6 | 12 | 8 | -4 | -3 |
| 142.9 | 1195 | 427 | 627 | 518 | 866 | 715 |
| 143.5 | 271 | 61 | 956 | -242 | -509 | 129 |
| 144.3 | 146 | 193 | 270 | 228 | -198 | -168 |
| 146.4 | 51 | 1 | 121 | -12 | 79 | -8 |
| 148.4 | 1635 | 1884 | 0 | 11 | 10 | 1755 |
| 149.8 | 2654 | 53 | 908 | -220 | -1553 | 376 |
| 151.2 | 96 | 147 | 291 | -207 | -167 | 119 |
| 151.3 | 308 | 1 | 574 | 26 | 420 | 19 |
| 153.7 | 94 | 1542 | 122 | 434 | -107 | -381 |
| 154.9 | 422 | 5 | 838 | -64 | 595 | -45 |
| 156.9 | 74 | 7 | 1594 | 103 | -343 | -22 |
| 157.6 | 758 | 5 | 33 | 13 | -159 | -60 |
| 159.3 | 13 | 530 | 35 | -137 | 21 | -83 |
| 161.4 | 909 | 384 | 2 | 29 | 44 | 591 |
| 163.4 | 129 | 13 | 89 | 34 | 107 | 40 |
| 165.3 | 837 | 2983 | 12 | -192 | 101 | -1580 |
| 168.9 | 3632 | 255 | 179 | -214 | 806 | -962 |
| 172.3 | 367 | 3248 | 144 | -683 | -230 | 1092 |
| 175.3 | 272 | 9 | 37 | 18 | 100 | 49 |
| 176.6 | 133 | 526 | 1056 | 746 | -376 | -265 |
| 186.1 | 97 | 456 | 683 | 558 | 258 | 211 |
| 189.2 | 1303 | 3490 | 915 | 1787 | 1092 | 2132 |
| 189.5 | 889 | 2079 | 5980 | -3526 | -2305 | 1359 |
| 193.7 | 1655 | 46 | 133 | 78 | -470 | -277 |
| 202.7 | 368 | 283 | 144 | 202 | 230 | 323 |
| 205.8 | 215 | 1875 | 0 | 8 | 3 | 635 |
| 208.3 | 21 | 13 | 1101 | 121 | 151 | 17 |
| 221.8 | 505 | 2656 | 76 | 449 | 196 | 1158 |
| 223.0 | 76 | 2583 | 0 | 7 | -1 | -442 |
| 228.8 | 2958 | 106 | 2973 | 561 | -2966 | -559 |
| 234.0 | 2 | 1490 | 6006 | -2991 | 102 | -51 |
| 242.8 | 1502 | 375 | 15287 | 2394 | -4792 | -750 |
| 249.2 | 2710 | 2449 | 2071 | -2252 | 2369 | -2576 |
| 267.6 | 186 | 3420 | 22 | -273 | -64 | 798 |
| 270.6 | 680 | 2959 | 746 | 1485 | -712 | -1418 |
| 274.8 | 1816 | 2069 | 727 | -1227 | 1149 | -1938 |
| 297.5 | 5897 | 2603 | 103 | -518 | 780 | -3918 |
| 303.1 | 306 | 979 | 295 | 537 | 300 | 547 |
| 304.0 | 552 | 58 | 50 | -54 | 167 | -179 |
| 305.6 | 303 | 224 | 9 | -45 | 52 | -261 |
| 310.2 | 85 | 28 | 389 | 105 | -181 | -49 |
| 313.6 | 53 | 5 | 0 | -1 | 2 | -16 |
| 315.9 | 113 | 23 | 93 | 46 | 102 | 51 |
| 324.8 | 1305 | 1695 | 517 | -936 | -821 | 1488 |
| 326.9 | 213 | 5 | 1398 | -86 | -546 | 33 |
| 329.7 | 172 | 120 | 80 | -98 | 117 | -144 |
| 330.5 | 159 | 72 | 1801 | 360 | 536 | 107 |
| 335.8 | 8 | 1497 | 21 | 178 | -13 | -108 |
| 336.3 | 1733 | 602 | 350 | 459 | 779 | 1021 |
| 349.2 | 563 | 12 | 1835 | -150 | 1016 | -83 |
| 351.2 | 96 | 3488 | 3482 | -3485 | 578 | -578 |
| ε∞ | 2.902 | 2.885 | 2.865 | 0.007 | -0.031 | 0.024 |

Each line is a damped oscillator, which adds S/(ω₀² − ω² − iγω) to ε∞. A harmonic calculation gives no γ, so for drawing and tabulating the curves it is set to 3 cm⁻¹ plus 2% of ω₀, which is a setting and not a result. The peaks' heights rest on that, and their areas don't. With the complex index N = √ε, the reflectivity at normal incidence is |(N − 1)/(N + 1)|² and the absorption coefficient is 4πω Im N, with ω in cm⁻¹. Where a line is strong enough for its longitudinal frequency to lie well above it compared with the damping, the real part of the permittivity along its polarisation is negative over much of the range between the two, so light of that polarisation is strongly reflected there (a reststrahlen band), with a peak reflectivity that depends on the assumed damping. The permittivity has off-diagonal entries, which mix the polarisations, so these curves from its diagonal are approximate.

| cm⁻¹ | ε xx (real, imaginary) | ε yy (real, imaginary) | ε zz (real, imaginary) | Reflectivity along x, y, z (%) | Mean absorption (cm⁻¹) |
| --- | --- | --- | --- | --- | --- |
| 4 | 8.43, 0.07 | 7.23, 0.07 | 6.45, 0.03 | 23.8 21.0 18.9 | 0.527 |
| 8 | 8.69, 0.18 | 7.50, 0.20 | 6.58, 0.09 | 24.3 21.6 19.3 | 2.81 |
| 12 | 9.31, 0.51 | 8.22, 0.73 | 6.89, 0.27 | 25.7 23.4 20.1 | 13.3 |
| 16 | 9.45, 2.40 | 6.52, 2.64 | 6.83, 1.22 | 26.9 21.4 20.4 | 75.5 |
| 20 | 7.71, 2.83 | 6.26, 3.03 | 5.58, 1.39 | 24.0 21.5 17.3 | 116 |
| 24 | 8.02, 2.19 | 5.53, 1.36 | 6.17, 0.61 | 23.9 17.1 18.3 | 79.7 |
| 28 | 9.02, 3.87 | 5.82, 1.05 | 6.59, 1.04 | 27.6 17.6 19.7 | 123 |
| 32 | 5.08, 5.07 | 5.86, 1.44 | 6.49, 1.35 | 24.6 18.1 19.7 | 212 |
| 36 | 4.74, 1.91 | 5.99, 1.13 | 5.62, 1.70 | 15.9 18.1 17.8 | 153 |
| 40 | 5.70, 1.80 | 5.84, 1.66 | 5.38, 1.21 | 18.2 18.3 16.5 | 163 |
| 44 | 6.09, 1.55 | 5.52, 1.08 | 5.40, 1.35 | 18.9 16.8 16.7 | 153 |
| 48 | 7.00, 2.59 | 6.04, 1.30 | 5.72, 1.01 | 22.3 18.4 17.3 | 192 |
| 52 | 5.08, 2.06 | 5.75, 1.46 | 6.08, 1.82 | 17.0 17.8 19.1 | 243 |
| 56 | 6.07, 1.40 | 6.00, 1.59 | 4.81, 2.01 | 18.6 18.7 16.2 | 247 |
| 60 | 6.16, 1.74 | 5.25, 1.58 | 4.85, 1.19 | 19.2 16.6 14.9 | 240 |
| 64 | 6.91, 1.59 | 5.62, 1.32 | 5.15, 1.15 | 20.9 17.3 15.8 | 222 |
| 68 | 7.38, 1.67 | 6.19, 1.35 | 5.24, 1.08 | 22.1 18.9 16.0 | 231 |
| 72 | 8.32, 3.20 | 5.99, 2.04 | 5.50, 0.89 | 25.6 19.2 16.5 | 345 |
| 76 | 7.65, 3.25 | 5.86, 1.80 | 5.82, 1.01 | 24.5 18.6 17.6 | 366 |
| 80 | 9.04, 5.54 | 6.22, 2.46 | 6.16, 1.67 | 29.8 20.4 19.1 | 570 |
| 84 | 4.65, 9.10 | 5.66, 2.99 | 5.93, 2.24 | 34.6 20.2 19.4 | 961 |
| 88 | 2.37, 4.43 | 4.50, 2.97 | 5.45, 2.41 | 22.1 18.0 18.6 | 857 |
| 92 | 2.80, 4.75 | 4.68, 2.19 | 4.47, 1.67 | 23.0 16.3 14.6 | 789 |
| 96 | 2.21, 3.16 | 5.09, 1.74 | 5.26, 1.05 | 16.4 16.4 16.0 | 608 |
| 100 | 2.98, 2.13 | 5.06, 2.50 | 6.23, 1.47 | 12.3 17.9 19.1 | 594 |
| 104 | 4.06, 1.93 | 5.43, 1.81 | 6.37, 2.67 | 14.1 17.5 21.1 | 596 |
| 108 | 4.38, 2.77 | 6.36, 3.29 | 6.22, 3.46 | 17.1 22.1 22.2 | 876 |
| 112 | 3.85, 2.17 | 5.10, 3.14 | 4.43, 3.02 | 14.3 19.5 17.9 | 884 |
| 116 | 5.39, 1.91 | 5.60, 5.06 | 5.06, 3.25 | 17.5 25.0 19.7 | 1012 |
| 120 | 6.48, 4.51 | 2.71, 3.88 | 4.36, 2.55 | 24.8 19.5 16.5 | 1224 |
| 124 | 4.14, 4.75 | 2.75, 2.42 | 4.42, 3.21 | 23.0 13.1 18.5 | 1266 |
| 128 | 1.83, 5.45 | 3.67, 2.32 | 4.59, 2.54 | 26.8 14.3 16.9 | 1367 |
| 132 | 2.20, 2.43 | 3.61, 2.09 | 5.06, 3.65 | 12.7 13.5 20.7 | 1123 |
| 136 | 3.84, 2.49 | 4.42, 2.49 | 3.85, 4.22 | 15.2 16.4 21.1 | 1221 |
| 140 | 3.98, 3.44 | 3.51, 2.72 | 3.36, 3.19 | 18.6 15.4 17.0 | 1336 |
| 144 | 3.60, 3.98 | 3.99, 2.41 | 2.88, 3.46 | 20.1 15.3 17.7 | 1459 |
| 148 | 3.67, 5.49 | 4.11, 3.39 | 3.31, 2.74 | 25.3 18.6 15.2 | 1670 |
| 152 | 0.58, 4.33 | 3.43, 3.03 | 2.85, 3.20 | 26.1 16.5 16.6 | 1898 |
| 156 | 1.39, 2.93 | 3.08, 2.44 | 2.16, 3.33 | 16.4 13.6 17.3 | 1674 |
| 160 | 1.93, 2.74 | 3.94, 2.50 | 1.53, 1.71 | 14.5 15.5 8.7 | 1384 |
| 164 | 2.31, 3.04 | 4.18, 3.76 | 2.43, 0.98 | 15.8 19.9 6.5 | 1391 |
| 168 | 1.71, 4.40 | 2.76, 3.50 | 3.18, 0.89 | 22.9 17.9 8.9 | 1686 |
| 172 | -0.24, 2.80 | 2.31, 4.14 | 3.75, 1.05 | 25.4 20.9 11.2 | 1879 |
| 176 | 0.38, 1.51 | 1.38, 2.47 | 4.04, 1.61 | 13.0 13.8 13.3 | 1484 |
| 180 | 1.21, 0.96 | 2.33, 1.58 | 4.22, 1.43 | 4.1 8.6 13.4 | 940 |
| 184 | 2.09, 1.10 | 3.62, 2.08 | 5.32, 2.28 | 6.0 13.4 18.0 | 1062 |
| 188 | 2.40, 2.18 | 3.31, 4.47 | 4.70, 5.27 | 11.6 21.8 24.9 | 2202 |
| 192 | 1.27, 2.34 | 0.19, 3.15 | 0.51, 3.88 | 13.3 23.2 24.6 | 2699 |
| 196 | 0.66, 1.47 | 1.00, 1.39 | 1.18, 1.55 | 10.2 7.6 8.2 | 1565 |
| 200 | 1.18, 0.83 | 1.98, 1.15 | 2.17, 0.96 | 3.2 5.9 5.6 | 900 |
| 204 | 1.45, 0.74 | 2.35, 1.71 | 2.85, 0.95 | 2.9 9.3 7.8 | 944 |
| 208 | 1.67, 0.51 | 1.76, 1.46 | 3.07, 1.25 | 2.5 7.2 9.4 | 925 |
| 212 | 2.04, 0.39 | 2.34, 0.95 | 3.19, 0.87 | 3.5 6.1 8.9 | 606 |
| 216 | 2.43, 0.44 | 3.15, 1.20 | 3.85, 0.76 | 5.1 9.5 11.1 | 604 |
| 220 | 2.78, 0.73 | 3.48, 2.60 | 4.61, 0.97 | 7.1 14.9 13.9 | 1015 |
| 224 | 2.90, 1.11 | 1.32, 2.96 | 5.51, 1.63 | 8.5 16.8 17.4 | 1542 |
| 228 | 2.58, 1.94 | 1.30, 1.48 | 5.94, 3.31 | 10.7 7.4 21.4 | 1721 |
| 232 | 1.69, 1.28 | 1.84, 1.33 | 5.37, 4.70 | 6.1 6.6 23.9 | 1815 |
| 236 | 2.13, 0.79 | 1.67, 1.18 | 3.84, 5.17 | 4.9 5.5 24.3 | 1818 |
| 240 | 2.58, 1.02 | 2.08, 0.86 | 4.38, 6.71 | 7.1 5.0 28.8 | 1960 |
| 244 | 2.38, 1.43 | 2.45, 1.01 | -0.93, 8.32 | 8.1 6.7 41.7 | 2982 |
| 248 | 2.11, 1.71 | 2.47, 1.53 | -2.34, 4.24 | 8.9 8.7 44.6 | 3028 |
| 252 | 1.36, 1.18 | 1.90, 1.19 | -1.85, 2.19 | 5.4 5.9 46.1 | 2555 |
| 256 | 1.65, 0.58 | 2.31, 0.77 | -0.87, 1.13 | 2.6 5.5 39.3 | 1659 |
| 260 | 2.02, 0.42 | 2.89, 0.87 | -0.10, 0.73 | 3.5 7.8 21.1 | 1140 |
| 264 | 2.35, 0.46 | 3.42, 1.57 | 0.48, 0.60 | 4.9 11.4 5.6 | 1041 |
| 268 | 2.58, 0.71 | 2.77, 2.88 | 0.88, 0.67 | 6.2 15.2 2.8 | 1501 |
| 272 | 2.50, 1.03 | 1.33, 2.65 | 0.93, 0.78 | 6.9 15.0 3.3 | 1823 |
| 276 | 2.06, 1.03 | 0.75, 1.75 | 0.89, 0.63 | 5.6 11.5 2.5 | 1648 |
| 280 | 2.11, 0.59 | 0.99, 0.88 | 1.06, 0.37 | 4.2 3.9 0.8 | 923 |
| 284 | 2.45, 0.48 | 1.45, 0.56 | 1.30, 0.25 | 5.3 2.1 0.7 | 584 |
| 288 | 2.82, 0.59 | 1.85, 0.50 | 1.51, 0.21 | 7.0 3.0 1.2 | 536 |
| 292 | 3.20, 1.07 | 2.21, 0.67 | 1.69, 0.20 | 9.4 4.8 1.8 | 728 |
| 296 | 2.91, 2.22 | 2.23, 1.18 | 1.85, 0.23 | 12.5 6.7 2.5 | 1339 |
| 300 | 1.43, 2.00 | 1.69, 1.18 | 1.97, 0.28 | 10.7 5.5 3.0 | 1568 |
| 304 | 1.25, 1.22 | 1.53, 0.89 | 2.04, 0.33 | 5.7 3.8 3.4 | 1223 |
| 308 | 1.37, 0.73 | 1.59, 0.55 | 2.12, 0.34 | 2.7 2.4 3.7 | 815 |
| 312 | 1.63, 0.49 | 1.83, 0.38 | 2.18, 0.36 | 2.3 2.7 4.0 | 588 |
| 316 | 1.86, 0.42 | 2.07, 0.36 | 2.33, 0.36 | 2.9 3.6 4.6 | 528 |
| 320 | 2.07, 0.48 | 2.29, 0.49 | 2.53, 0.48 | 3.8 4.7 5.6 | 642 |
| 324 | 2.09, 0.71 | 2.26, 0.78 | 2.63, 0.84 | 4.5 5.3 6.8 | 1023 |
| 328 | 1.92, 0.68 | 2.08, 0.72 | 2.30, 1.17 | 3.8 4.5 6.8 | 1186 |
| 332 | 1.95, 0.64 | 2.18, 0.74 | 1.89, 1.01 | 3.8 4.9 5.1 | 1151 |
| 336 | 1.83, 0.74 | 2.01, 0.90 | 1.91, 0.69 | 3.7 4.9 3.8 | 1160 |
| 340 | 1.66, 0.50 | 1.88, 0.65 | 2.11, 0.58 | 2.4 3.6 4.2 | 885 |
| 344 | 1.78, 0.32 | 2.08, 0.58 | 2.38, 0.75 | 2.4 4.1 5.6 | 806 |
| 348 | 1.85, 0.32 | 2.19, 0.86 | 2.33, 1.32 | 2.6 5.3 7.5 | 1194 |
| 352 | 1.82, 0.25 | 1.68, 1.07 | 1.46, 1.45 | 2.4 5.0 7.1 | 1526 |
| 356 | 1.88, 0.15 | 1.42, 0.60 | 1.17, 0.77 | 2.5 2.2 2.8 | 951 |
| 360 | 1.95, 0.10 | 1.55, 0.31 | 1.34, 0.39 | 2.8 1.5 1.2 | 488 |
| 364 | 2.02, 0.07 | 1.69, 0.19 | 1.52, 0.23 | 3.0 1.8 1.3 | 290 |
| 368 | 2.07, 0.06 | 1.80, 0.13 | 1.66, 0.16 | 3.3 2.2 1.7 | 196 |
| 372 | 2.12, 0.05 | 1.89, 0.09 | 1.76, 0.11 | 3.5 2.5 2.0 | 145 |
| 376 | 2.16, 0.04 | 1.96, 0.07 | 1.84, 0.09 | 3.6 2.8 2.3 | 114 |
| 380 | 2.19, 0.03 | 2.01, 0.06 | 1.91, 0.07 | 3.8 3.0 2.6 | 93.8 |
| 384 | 2.22, 0.03 | 2.06, 0.05 | 1.96, 0.06 | 3.9 3.2 2.8 | 79.2 |
| 388 | 2.25, 0.03 | 2.10, 0.04 | 2.01, 0.05 | 4.0 3.4 3.0 | 68.5 |
| 392 | 2.28, 0.02 | 2.14, 0.04 | 2.05, 0.04 | 4.1 3.5 3.2 | 60.2 |
| 396 | 2.30, 0.02 | 2.17, 0.03 | 2.09, 0.04 | 4.2 3.7 3.3 | 53.7 |
| 400 | 2.32, 0.02 | 2.20, 0.03 | 2.12, 0.03 | 4.3 3.8 3.5 | 48.4 |
| 404 | 2.34, 0.02 | 2.23, 0.03 | 2.15, 0.03 | 4.4 3.9 3.6 | 44.1 |
| 408 | 2.36, 0.02 | 2.26, 0.03 | 2.18, 0.03 | 4.5 4.0 3.7 | 40.4 |
| 412 | 2.38, 0.02 | 2.28, 0.02 | 2.21, 0.03 | 4.5 4.1 3.8 | 37.3 |

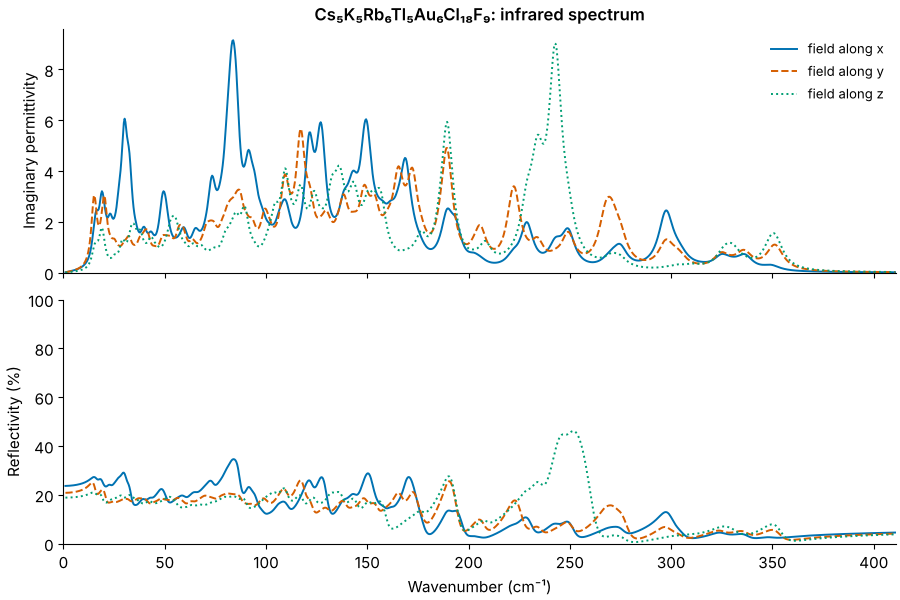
The imaginary permittivity (top) and the reflectivity at normal incidence (bottom) of ordering F1-176 (P1), for light polarised along each Cartesian axis. Each line has an assumed width of 3 cm⁻¹ plus 2% of its frequency.

Without damping, the widest bands of negative permittivity are 194–197 cm⁻¹ along x; 189–195 cm⁻¹ along y; 249–261 cm⁻¹ along z. A weak mode's break can end a band here, so a band that passes over such breaks can be much wider.

## Error bars

The whole strength is 6046 ± 952 km/mol per formula unit. Worked out again, it changes by 952.0 with the Born charges raised by the program's estimate of their error. With the field's response in HSE06 instead it is 6082 km/mol per formula unit, which the error bar leaves out.

The error bars are numerical, and rounded up. They leave out the functional's own error, which is usually the larger, and all effects of temperature.

## Limits

Widths are assumed. Overtones, combinations, free carriers and the shifts that a powder's grains cause are left out.
